# Thermal conductivity of the lattice: GdTlSnS4, polymorph S1

The DFT runs are in VASP (r²SCAN+rVV10).

The nominal charges in GdTlSnS4 are Gd +3, Tl +1, Sn +4 and S -2.

The phonons here are calculated in the learned interatomic potential that was used for the structure search.

Phonons carry heat in two ways. Each mode travels as a particle until it is scattered, which gives κ = Σ c·v·v·τ/V from its heat capacity c, group velocity v and lifetime τ. Where branches lie closer together than their widths, heat also passes between them like a wave. That second part, the coherence, comes from the terms of the Green–Kubo formula that join two different branches at one wave vector, each weighted by a Lorentzian of their difference in frequency with the sum of their widths. It is negligible in simple crystals, but its share grows with temperature, and it can dominate in large or soft cells. Both need the modes' widths, and so the cubic part of the energy.

## Polymorph S1

The structure (28 atoms in the primitive cell) is at rest in the potential, and its harmonic constants come from a supercell of 1848 atoms.

### How anharmonic it is

Six supercells were drawn at each temperature from the harmonic phonons' own distribution of displacements, with zero-point motion and without modes under 0.3 THz. The measure is the rms of the force that the harmonic constants miss, over the rms of the whole force. The test's supercell is smaller than the phonons', and has harmonic constants of its own. Perturbation theory is taken here to be rough where that passes 0.4.

| T (K) | All atoms | S | Sn | Gd | Tl |
| --- | --- | --- | --- | --- | --- |
| 100 | 0.157 | 0.147 | 0.170 | 0.155 | 0.223 |
| 300 | 0.243 | 0.225 | 0.259 | 0.209 | 0.429 |
| 600 | 0.329 | 0.313 | 0.323 | 0.270 | 0.543 |

### Third-order force constants

Each atom of the primitive cell was moved by ±0.03 Å along each axis, together with each atom within 6.40 Å of it, in a supercell of 168 atoms. That took 48,960 supercells. From the force F on a third atom, Φ = −[F(+,+) − F(+,−) − F(−,+) + F(−,−)]/(4h²), where h is the step. The constants were kept for the 32,608 ordered sets of three atoms, the first in the primitive cell, that all lie within that range of one another. They should not depend on the order of the three, and averaging over the orders changed them by 1.23%. They should also sum to zero over any one atom, since moving the whole crystal costs nothing. The cut-off breaks that rule slightly, and restoring it changed them by 1.19%.

### Widths

A mode decays into two others, or merges with one, at a rate given by the golden rule, and its width is that rate over 2π. The sum runs over a mesh of 210 wave vectors, of which 48 are distinct, with tetrahedra for the conservation of energy. Natural isotopes add a width that doesn't depend on temperature. Widths here are full widths in THz, and a lifetime is τ = 1/(2π × width). These are the optical modes at Γ. The rule fails for a mode that is wider than its frequency, and overstates the isotopes' width in a flat branch. No separate long-range electric term is added to the phonons, so the splitting of longitudinal from transverse optical modes is missing at Γ and rough near it.

| Mode | THz | Width at 100 K | 300 K | 600 K | From isotopes | Lifetime at 300 K (ps) |
| --- | --- | --- | --- | --- | --- | --- |
| 4 | 0.49 | 0.0099 | 0.0314 | 0.0633 | 0.0000 | 5.06 |
| 5 | 0.67 | 0.0040 | 0.0132 | 0.0266 | 0.0000 | 12.1 |
| 6 | 0.74 | 0.0025 | 0.0085 | 0.0172 | 0.0000 | 18.7 |
| 7 | 0.83 | 0.0066 | 0.0228 | 0.0463 | 0.0000 | 6.97 |
| 8 | 0.99 | 0.0136 | 0.0459 | 0.0929 | 0.0000 | 3.47 |
| 9 | 1.00 | 0.0219 | 0.0743 | 0.1506 | 0.0000 | 2.14 |
| 10 | 1.06 | 0.0080 | 0.0266 | 0.0538 | 0.0002 | 5.95 |
| 11 | 1.25 | 0.0099 | 0.0326 | 0.0658 | 0.0000 | 4.88 |
| 12 | 1.37 | 0.0090 | 0.0293 | 0.0592 | 0.0001 | 5.41 |
| 13 | 1.41 | 0.0127 | 0.0415 | 0.0839 | 0.0001 | 3.82 |
| 14 | 1.42 | 0.0109 | 0.0371 | 0.0755 | 0.0002 | 4.27 |
| 15 | 1.57 | 0.0126 | 0.0415 | 0.0838 | 0.0000 | 3.83 |
| 16 | 1.59 | 0.0119 | 0.0392 | 0.0793 | 0.0001 | 4.05 |
| 17 | 1.62 | 0.0149 | 0.0515 | 0.1051 | 0.0000 | 3.09 |
| 18 | 1.79 | 0.0379 | 0.1355 | 0.2762 | 0.0001 | 1.17 |
| 19 | 1.96 | 0.0077 | 0.0299 | 0.0619 | 0.0002 | 5.28 |
| 20 | 1.97 | 0.0166 | 0.0570 | 0.1158 | 0.0002 | 2.78 |
| 21 | 2.13 | 0.0352 | 0.1148 | 0.2319 | 0.0004 | 1.38 |
| 22 | 2.24 | 0.0069 | 0.0291 | 0.0607 | 0.0003 | 5.42 |
| 23 | 2.29 | 0.0366 | 0.1157 | 0.2331 | 0.0023 | 1.35 |
| 24 | 2.33 | 0.0063 | 0.0287 | 0.0606 | 0.0007 | 5.41 |
| 25 | 2.39 | 0.1273 | 0.3827 | 0.7658 | 0.0005 | 0.415 |
| 26 | 2.43 | 0.0134 | 0.0524 | 0.1086 | 0.0002 | 3.03 |
| 27 | 2.65 | 0.0509 | 0.1612 | 0.3245 | 0.0018 | 0.976 |
| 28 | 2.67 | 0.0467 | 0.1421 | 0.2849 | 0.0017 | 1.11 |
| 29 | 2.67 | 0.0171 | 0.0681 | 0.1412 | 0.0005 | 2.32 |
| 30 | 2.81 | 0.0207 | 0.0693 | 0.1406 | 0.0010 | 2.27 |
| 31 | 3.00 | 0.0336 | 0.1113 | 0.2251 | 0.0007 | 1.42 |
| 32 | 3.37 | 0.0139 | 0.0463 | 0.0939 | 0.0012 | 3.35 |
| 33 | 3.43 | 0.0298 | 0.0932 | 0.1874 | 0.0054 | 1.61 |
| 34 | 3.45 | 0.3165 | 0.9512 | 1.9033 | 0.0019 | 0.167 |
| 35 | 3.52 | 0.2305 | 0.7124 | 1.4295 | 0.0019 | 0.223 |
| 36 | 3.63 | 0.0318 | 0.1000 | 0.2012 | 0.0016 | 1.57 |
| 37 | 3.73 | 0.0559 | 0.1807 | 0.3644 | 0.0008 | 0.877 |
| 38 | 3.79 | 0.0344 | 0.1064 | 0.2139 | 0.0009 | 1.48 |
| 39 | 3.98 | 0.0143 | 0.0466 | 0.0943 | 0.0020 | 3.27 |
| 40 | 4.11 | 0.0167 | 0.0561 | 0.1138 | 0.0015 | 2.76 |
| 41 | 4.47 | 0.1423 | 0.4341 | 0.8704 | 0.0004 | 0.366 |
| 42 | 4.57 | 0.0241 | 0.0855 | 0.1748 | 0.0030 | 1.80 |
| 43 | 4.58 | 0.0251 | 0.0879 | 0.1796 | 0.0068 | 1.68 |
| 44 | 4.64 | 0.0967 | 0.2964 | 0.5952 | 0.0012 | 0.535 |
| 45 | 4.84 | 0.0725 | 0.2146 | 0.4293 | 0.0019 | 0.735 |
| 46 | 5.16 | 0.1520 | 0.4375 | 0.8724 | 0.0018 | 0.362 |
| 47 | 5.45 | 0.0416 | 0.1288 | 0.2592 | 0.0019 | 1.22 |
| 48 | 5.68 | 0.0457 | 0.1361 | 0.2727 | 0.0002 | 1.17 |
| 49 | 6.01 | 0.0400 | 0.1345 | 0.2728 | 0.0005 | 1.18 |
| 50 | 6.11 | 0.0521 | 0.1781 | 0.3620 | 0.0090 | 0.851 |
| 51 | 6.16 | 0.0434 | 0.1441 | 0.2916 | 0.0021 | 1.09 |
| 52 | 6.49 | 0.0663 | 0.2294 | 0.4672 | 0.0041 | 0.682 |
| 53 | 6.53 | 0.0620 | 0.2187 | 0.4464 | 0.0027 | 0.719 |
| 54 | 6.62 | 0.0623 | 0.2077 | 0.4217 | 0.0027 | 0.756 |
| 55 | 6.66 | 0.0984 | 0.2952 | 0.5915 | 0.0037 | 0.533 |
| 56 | 6.74 | 0.0492 | 0.1472 | 0.2950 | 0.0066 | 1.03 |
| 57 | 6.86 | 0.0607 | 0.1998 | 0.4052 | 0.0031 | 0.784 |
| 58 | 7.02 | 0.0718 | 0.2103 | 0.4212 | 0.0023 | 0.748 |
| 59 | 7.24 | 0.0859 | 0.2709 | 0.5469 | 0.0066 | 0.574 |
| 60 | 7.31 | 0.0867 | 0.2565 | 0.5140 | 0.0113 | 0.594 |
| 61 | 7.42 | 0.0768 | 0.2111 | 0.4184 | 0.0017 | 0.748 |
| 62 | 7.73 | 0.0468 | 0.1336 | 0.2665 | 0.0088 | 1.12 |
| 63 | 7.97 | 0.0824 | 0.2207 | 0.4360 | 0.0021 | 0.715 |
| 64 | 8.07 | 0.0414 | 0.1212 | 0.2425 | 0.0047 | 1.26 |
| 65 | 8.12 | 0.0557 | 0.1505 | 0.2978 | 0.0021 | 1.04 |
| 66 | 8.13 | 0.0427 | 0.1195 | 0.2377 | 0.0072 | 1.26 |
| 67 | 8.24 | 0.0468 | 0.1278 | 0.2533 | 0.0028 | 1.22 |
| 68 | 8.59 | 0.0556 | 0.1468 | 0.2897 | 0.0051 | 1.05 |
| 69 | 8.91 | 0.0660 | 0.1687 | 0.3314 | 0.0077 | 0.902 |
| 70 | 9.02 | 0.0752 | 0.1898 | 0.3722 | 0.0018 | 0.831 |
| 71 | 9.17 | 0.0217 | 0.0707 | 0.1430 | 0.0165 | 1.83 |
| 72 | 9.17 | 0.0079 | 0.0252 | 0.0510 | 0.0328 | 2.74 |
| 73 | 9.26 | 0.1070 | 0.2626 | 0.5131 | 0.0032 | 0.599 |
| 74 | 9.31 | 0.0617 | 0.1525 | 0.2983 | 0.0019 | 1.03 |
| 75 | 9.74 | 0.0206 | 0.0521 | 0.1023 | 0.0007 | 3.01 |
| 76 | 9.81 | 0.0254 | 0.0646 | 0.1269 | 0.0806 | 1.10 |
| 77 | 9.83 | 0.0776 | 0.1873 | 0.3650 | 0.0104 | 0.805 |
| 78 | 10.01 | 0.1152 | 0.2755 | 0.5361 | 0.0309 | 0.519 |
| 79 | 10.08 | 0.0756 | 0.1805 | 0.3512 | 0.0236 | 0.780 |
| 80 | 10.32 | 0.0989 | 0.2327 | 0.4516 | 0.0030 | 0.675 |
| 81 | 10.89 | 0.0837 | 0.1848 | 0.3559 | 0.0420 | 0.702 |
| 82 | 11.12 | 0.0345 | 0.0797 | 0.1542 | 0.0067 | 1.84 |
| 83 | 11.58 | 0.0784 | 0.1708 | 0.3279 | 0.0368 | 0.767 |
| 84 | 11.62 | 0.0681 | 0.1555 | 0.3005 | 0.0261 | 0.876 |

Over the whole mesh at 300 K, with the branches numbered by frequency and the means weighted by heat capacity:

| Branch | Mean THz | Heat capacity (kJ/(m³ K)) | Mean speed (km/s) | Mean width (THz) | Particle conductivity (mW/(m K)) |
| --- | --- | --- | --- | --- | --- |
| 1 | 0.71 | 20.6 | 0.590 | 0.0254 | 35.5 |
| 2 | 0.76 | 20.6 | 0.417 | 0.0203 | 63.9 |
| 3 | 0.90 | 20.6 | 0.465 | 0.0211 | 32.9 |
| 4 | 0.96 | 20.7 | 0.386 | 0.0242 | 29.0 |
| 5 | 1.05 | 20.6 | 0.478 | 0.0190 | 31.7 |
| 6 | 1.11 | 20.6 | 0.454 | 0.0225 | 18.9 |
| 7 | 1.18 | 20.6 | 0.338 | 0.0369 | 5.1 |
| 8 | 1.21 | 20.6 | 0.341 | 0.0357 | 5.4 |
| 9 | 1.26 | 20.6 | 0.319 | 0.0337 | 5.8 |
| 10 | 1.31 | 20.6 | 0.412 | 0.0354 | 12.0 |
| 11 | 1.43 | 20.6 | 0.425 | 0.0681 | 8.9 |
| 12 | 1.48 | 20.6 | 0.374 | 0.0703 | 6.1 |
| 13 | 1.86 | 20.5 | 0.792 | 0.0656 | 21.3 |
| 14 | 1.91 | 20.5 | 0.765 | 0.0655 | 18.8 |
| 15 | 2.05 | 20.5 | 0.709 | 0.0678 | 13.0 |
| 16 | 2.11 | 20.5 | 0.705 | 0.0776 | 11.9 |
| 17 | 2.20 | 20.5 | 0.747 | 0.0789 | 16.4 |
| 18 | 2.26 | 20.5 | 0.591 | 0.0766 | 11.6 |
| 19 | 2.38 | 20.4 | 0.540 | 0.1397 | 8.0 |
| 20 | 2.43 | 20.4 | 0.645 | 0.1186 | 12.8 |
| 21 | 2.51 | 20.4 | 0.529 | 0.0935 | 7.8 |
| 22 | 2.55 | 20.4 | 0.601 | 0.0812 | 10.4 |
| 23 | 2.65 | 20.4 | 0.476 | 0.0742 | 5.7 |
| 24 | 2.69 | 20.4 | 0.410 | 0.0791 | 4.0 |
| 25 | 2.81 | 20.3 | 0.641 | 0.0636 | 12.0 |
| 26 | 2.86 | 20.3 | 0.714 | 0.0666 | 12.9 |
| 27 | 2.96 | 20.3 | 0.686 | 0.0718 | 11.4 |
| 28 | 3.07 | 20.3 | 0.565 | 0.0784 | 9.8 |
| 29 | 3.17 | 20.3 | 0.651 | 0.0997 | 11.1 |
| 30 | 3.21 | 20.2 | 0.483 | 0.0914 | 6.2 |
| 31 | 3.45 | 20.2 | 0.892 | 0.1079 | 21.1 |
| 32 | 3.55 | 20.1 | 0.817 | 0.0614 | 14.7 |
| 33 | 3.67 | 20.1 | 0.561 | 0.0948 | 7.1 |
| 34 | 3.73 | 20.1 | 0.663 | 0.1737 | 10.0 |
| 35 | 3.82 | 20.1 | 0.493 | 0.1858 | 4.9 |
| 36 | 3.91 | 20.0 | 0.561 | 0.1696 | 3.5 |
| 37 | 4.01 | 20.0 | 0.679 | 0.1789 | 5.6 |
| 38 | 4.08 | 20.0 | 0.704 | 0.2305 | 8.1 |
| 39 | 4.27 | 19.9 | 0.562 | 0.2717 | 2.6 |
| 40 | 4.35 | 19.9 | 0.875 | 0.1821 | 7.1 |
| 41 | 4.65 | 19.8 | 0.455 | 0.2308 | 1.5 |
| 42 | 4.69 | 19.7 | 0.500 | 0.1865 | 3.8 |
| 43 | 4.90 | 19.7 | 0.554 | 0.2564 | 2.1 |
| 44 | 4.98 | 19.6 | 0.572 | 0.2452 | 2.3 |
| 45 | 5.15 | 19.6 | 0.515 | 0.3596 | 1.1 |
| 46 | 5.25 | 19.5 | 0.641 | 0.3781 | 1.7 |
| 47 | 5.72 | 19.3 | 0.723 | 0.1620 | 4.3 |
| 48 | 5.78 | 19.3 | 0.682 | 0.1639 | 3.8 |
| 49 | 6.12 | 19.1 | 0.322 | 0.1543 | 0.8 |
| 50 | 6.18 | 19.1 | 0.281 | 0.1604 | 0.7 |
| 51 | 6.41 | 19.0 | 0.500 | 0.1621 | 2.2 |
| 52 | 6.46 | 18.9 | 0.438 | 0.1719 | 1.6 |
| 53 | 6.65 | 18.9 | 0.418 | 0.1703 | 1.3 |
| 54 | 6.70 | 18.8 | 0.401 | 0.1651 | 1.2 |
| 55 | 6.93 | 18.7 | 0.499 | 0.1948 | 1.5 |
| 56 | 7.06 | 18.6 | 0.492 | 0.1752 | 1.8 |
| 57 | 7.27 | 18.5 | 0.510 | 0.1948 | 2.3 |
| 58 | 7.34 | 18.5 | 0.412 | 0.1957 | 1.2 |
| 59 | 7.41 | 18.4 | 0.326 | 0.1946 | 0.7 |
| 60 | 7.54 | 18.4 | 0.639 | 0.1991 | 2.6 |
| 61 | 7.74 | 18.2 | 0.511 | 0.1848 | 1.8 |
| 62 | 7.81 | 18.2 | 0.392 | 0.1691 | 1.2 |
| 63 | 8.00 | 18.1 | 0.550 | 0.1421 | 2.9 |
| 64 | 8.12 | 18.0 | 0.527 | 0.1346 | 2.6 |
| 65 | 8.32 | 17.9 | 0.532 | 0.1451 | 2.7 |
| 66 | 8.39 | 17.8 | 0.445 | 0.1372 | 2.6 |
| 67 | 8.58 | 17.7 | 0.519 | 0.1494 | 2.8 |
| 68 | 8.71 | 17.6 | 0.547 | 0.1552 | 2.1 |
| 69 | 8.84 | 17.6 | 0.402 | 0.1919 | 1.0 |
| 70 | 8.91 | 17.5 | 0.357 | 0.2196 | 0.7 |
| 71 | 9.14 | 17.4 | 0.487 | 0.1565 | 1.8 |
| 72 | 9.30 | 17.3 | 0.381 | 0.1267 | 1.4 |
| 73 | 9.39 | 17.2 | 0.266 | 0.1400 | 0.7 |
| 74 | 9.43 | 17.2 | 0.271 | 0.1395 | 0.9 |
| 75 | 9.71 | 17.0 | 0.272 | 0.1778 | 0.5 |
| 76 | 9.76 | 17.0 | 0.253 | 0.1686 | 0.5 |
| 77 | 9.96 | 16.8 | 0.206 | 0.2722 | 0.4 |
| 78 | 9.99 | 16.8 | 0.192 | 0.2708 | 0.3 |
| 79 | 10.12 | 16.7 | 0.292 | 0.1596 | 0.9 |
| 80 | 10.21 | 16.6 | 0.427 | 0.1596 | 1.3 |
| 81 | 10.74 | 16.3 | 0.301 | 0.1731 | 0.5 |
| 82 | 10.82 | 16.2 | 0.435 | 0.1467 | 1.8 |
| 83 | 11.35 | 15.8 | 0.334 | 0.3180 | 0.7 |
| 84 | 11.35 | 15.8 | 0.337 | 0.2908 | 0.8 |

The heat capacity comes to 1.61 MJ/(m³ K), and the last column to 0.616 W/(m K). The mean mode moves at 0.51 km/s and has a width of 0.14 THz, against a mean spacing between branches of 11.65/84 = 0.14 THz. Weighted by the particle conductivity, the median speed is 1.19 km/s, the median lifetime 3.6 ps and the median mean free path 4.5 nm.

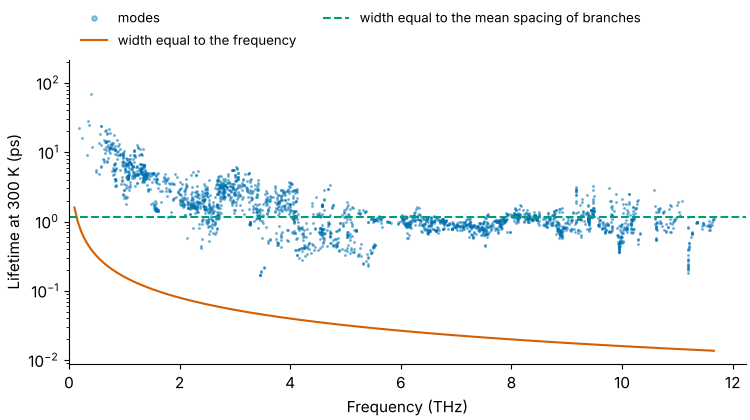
The lifetimes at 300 K of 2,500 modes of S1, picked at random from the mesh's distinct wave vectors. Modes below the dashed line overlap their neighbours, as do some above it where branches crowd. Below the solid line a mode would hardly oscillate, and none of those drawn lies there.

### The conductivity

Conductivities are in W/(m K). x, y and z are the Cartesian axes in which the conventional cell's unit vectors are a = (−1.000, 0.000, 0.000), b = (0.000, 1.000, 0.000), c = (0.000, 0.000, −1.000).

| T (K) | xx | yy | zz | yz | xz | xy | Mean as particles | Mean between branches | Mean in total | Width ÷ frequency, capped at 100%, mean by heat capacity |
| --- | --- | --- | --- | --- | --- | --- | --- | --- | --- | --- |
| 50 | 6.965 | 0.895 | 2.663 | 0.000 | 0.000 | 0.000 | 3.481 | 0.027 | 3.508 | 0.4% |
| 100 | 3.882 | 0.431 | 1.288 | 0.000 | 0.000 | 0.000 | 1.794 | 0.073 | 1.867 | 1.0% |
| 150 | 2.737 | 0.316 | 0.903 | 0.000 | 0.000 | 0.000 | 1.210 | 0.108 | 1.318 | 1.5% |
| 200 | 2.152 | 0.267 | 0.726 | 0.000 | 0.000 | 0.000 | 0.915 | 0.133 | 1.048 | 2.0% |
| 300 | 1.560 | 0.228 | 0.558 | 0.000 | 0.000 | 0.000 | 0.616 | 0.166 | 0.782 | 2.9% |
| 400 | 1.260 | 0.213 | 0.480 | 0.000 | 0.000 | 0.000 | 0.465 | 0.186 | 0.651 | 3.9% |
| 500 | 1.078 | 0.207 | 0.435 | 0.000 | 0.000 | 0.000 | 0.373 | 0.200 | 0.573 | 4.9% |
| 600 | 0.954 | 0.206 | 0.408 | 0.000 | 0.000 | 0.000 | 0.312 | 0.211 | 0.523 | 5.8% |
| 750 | 0.829 | 0.207 | 0.382 | 0.000 | 0.000 | 0.000 | 0.250 | 0.223 | 0.472 | 7.3% |
| 900 | 0.743 | 0.209 | 0.366 | 0.000 | 0.000 | 0.000 | 0.208 | 0.231 | 0.439 | 8.7% |

At 300 K the principal values are 0.228, 0.558 and 1.56, and the terms between branches give 21% of the mean. From 300 to 600 K the mean goes as T to the power −0.58, where particles with a classical heat capacity would give −1. The value at 50 K hangs on few modes, and is the least sure.

With the heat capacity C, the mean conductivity gives the diffusivity κ/C, which sets how fast a change of temperature spreads, and the effusivity √(κC), which sets how much heat a surface takes up.

| T (K) | κ (W/(m K)) | C (MJ/(m³ K)) | Diffusivity (mm²/s) | Effusivity (W √s/(m² K)) |
| --- | --- | --- | --- | --- |
| 100 | 1.87 | 1.06 | 1.77 | 1400 |
| 300 | 0.782 | 1.61 | 0.486 | 1120 |
| 600 | 0.523 | 1.70 | 0.307 | 940 |

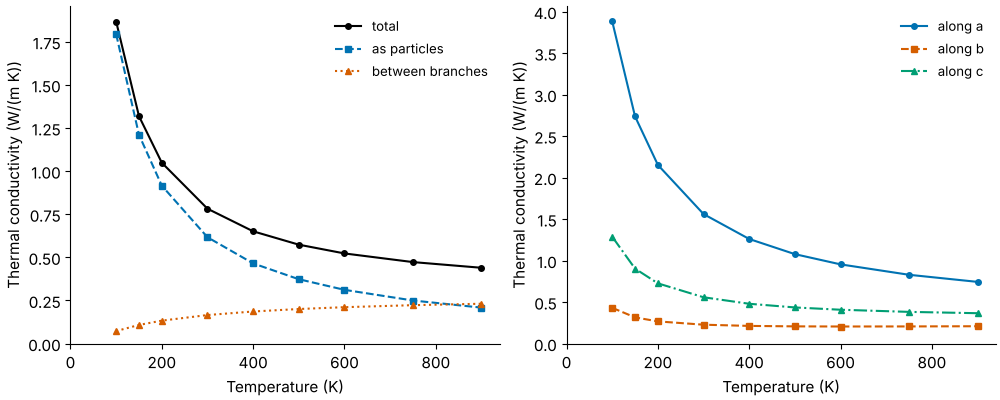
The lattice's thermal conductivity of S1, from the first run (on a mesh, with Lorentzian lines), as the mean over directions with its two parts (left), and in total along the conventional cell's axes (right).

### Which phonons carry it

| Frequency (THz) | Particle conductivity at 300 K (mW/(m K)) |
| --- | --- |
| 0.00 to 0.58 | 82.3 |
| 0.58 to 1.17 | 140.5 |
| 1.17 to 1.75 | 64.3 |
| 1.75 to 2.33 | 77.6 |
| 2.33 to 2.92 | 56.8 |
| 2.92 to 3.50 | 61.8 |
| 3.50 to 4.08 | 48.3 |
| 4.08 to 4.66 | 13.8 |
| 4.66 to 5.25 | 10.7 |
| 5.25 to 5.83 | 7.4 |
| 5.83 to 6.41 | 4.8 |
| 6.41 to 7.00 | 7.4 |
| 7.00 to 7.58 | 6.6 |
| 7.58 to 8.16 | 8.8 |
| 8.16 to 8.75 | 10.5 |
| 8.75 to 9.33 | 5.1 |
| 9.33 to 9.91 | 2.9 |
| 9.91 to 10.49 | 2.8 |
| 10.49 to 11.08 | 2.0 |
| 11.08 to 11.66 | 1.9 |

| Mean free path up to (nm) | Share of the particle conductivity |
| --- | --- |
| 0.24 | 0.6% |
| 0.48 | 3.4% |
| 0.96 | 10.4% |
| 1.9 | 22.0% |
| 3.9 | 43.5% |
| 7.7 | 70.2% |
| 15 | 82.0% |
| 31 | 89.4% |
| 62 | 93.8% |
| 124 | 95.4% |

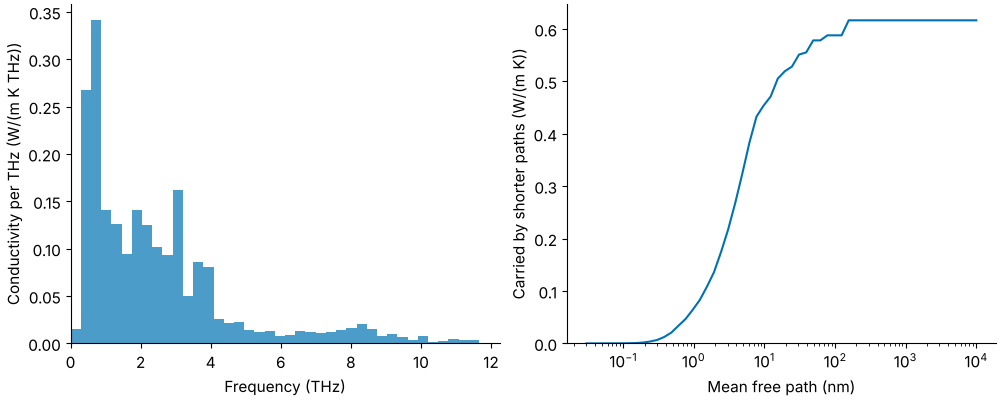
Which phonons of S1 carry the particle part of the conductivity at 300 K, by frequency (left) and accumulated over mean free path (right). Half of it comes from under 1.8 THz, and half from paths shorter than 4.5 nm.

Walls a distance L apart add a rate of about v/L to each mode. This is the mean conductivity with them, taking the terms between branches as unchanged, beside that of an isotopically pure crystal.

| T (K) | Large crystal | L = 10 nm | L = 30 nm | L = 100 nm | L = 1,000 nm | No isotopes |
| --- | --- | --- | --- | --- | --- | --- |
| 100 | 1.87 | 0.735 | 1.10 | 1.44 | 1.78 | 1.92 |
| 300 | 0.782 | 0.555 | 0.655 | 0.724 | 0.774 | 0.791 |
| 600 | 0.523 | 0.444 | 0.482 | 0.506 | 0.521 | 0.525 |

### Convergence

At 300 K, as means over directions in W/(m K):

| Run | Wave vectors | Range of the constants (Å) | As particles | Between branches | Total |
| --- | --- | --- | --- | --- | --- |
| Main | 210 | 6.40 | 0.616 | 0.166 | 0.782 |
| Coarser mesh | 80 | 6.40 | 0.554 | 0.190 | 0.744 |
| Coarser mesh and shorter range | 80 | 5.24 | 0.546 | 0.188 | 0.735 |

The bar below also uses the test against r²SCAN+rVV10 that was made for the thermal expansion, in which the potential's harmonic forces were 0.98 times DFT's, and its anharmonic ones 1.02 times.

The runs' differences give an error bar on the mean at 300 K. Where the finer mesh gives more, what a mesh misses is taken to go as its spacing. The particle part goes as the harmonic constants to the power 3.5, over the square of the cubic ones, and the coherence roughly as the root of the harmonic ones. Scaling each set to match DFT's forces gives the last two rows.

| Source | Arithmetic | Change (W/(m K)) |
| --- | --- | --- |
| Mesh, carried on to an endless one | (0.782 − 0.744)/(∛(210/80) − 1) | 0.100 |
| Range of the constants | 0.735 − 0.744 | −0.009 |
| The potential against DFT, in the particle part | 0.616 × (1.02²/0.98^3.5 − 1) | 0.072 |
| The potential against DFT, in the coherence | 0.166 × (1/√0.98 − 1) | 0.002 |

The root of the sum of their squares is 0.124 W/(m K).

A finite mesh misses the longest sound waves, and relaxation times treat collisions that keep the crystal momentum as if they resisted the flow. Both tend to make the value too low, and leaving out four-phonon scattering and defects makes it too high.

## The polymorph's values

At 300 K the mean is 0.78 ± 0.12 W/(m K). That bar is the mean's alone, and covers the mesh and the range of the third-order constants, and the potential's difference from DFT. It doesn't cover the harmonic supercell's size, four-phonon scattering, the shift of frequencies with temperature or defects, which may matter more.

At 300 K S1 conducts 1.56, 0.228 and 0.558 W/(m K) along its conventional axes a, b and c. Half of its particle part comes from mean free paths under 4.5 nm, and grains of 30 nm would bring the mean down to 0.655 W/(m K).

A screw axis or glide plane pairs bands on the zone's faces. Where the mesh has points there, their heat can be counted as coherence, so that share may be too high and the particle part too low. The total is hardly affected, but the figures for grains and free paths rest on the particle part. The formula for the coherence counts beating within one layer, chain or molecular unit as flow, even where no force joins that unit to the next. So it can overstate the conductivity across weak bonds, and with it the mean, which the bar doesn't cover. The potential has no spins, so magnetic order, its heat capacity and its coupling to the lattice are left out. For Tl in S1 43% of the rms force isn't harmonic at 300 K, so that element's motion is rough from there. No separate long-range electric term is added to the phonons, so the splitting of longitudinal from transverse optical modes is missing at Γ and rough near it. The values are for a perfect crystal, and assume that the phase survives at each temperature.


Relaxed in the learned potential, S1 has the same structure as S2 and S16, with no atom over 0.01 Å from its counterpart. So these
  values are that one structure's, and can't tell those polymorphs apart.



Further known sources of error: the mesh of k-points or wave vectors.